# The search for the structures of Li4MgN2O8

The nominal charges in Li4MgN2O8 are Li +1, Mg +2, N +5 and O -2. A search relaxed 34162 starts, in cells of up to 60 atoms, and found 3904 distinct states, numbered from the lowest. These energies come from a learned interatomic potential, not from DFT, and are for static structures at zero pressure. They are in meV per atom above the lowest state. A structure is given by its space group, its conventional cell in Å and degrees, and one atom of each site, with its Wyckoff position and fractional coordinates. Wave vectors and meshes refer to the primitive cell that was calculated, which isn't always the one printed. An atom's neighbours are those within 1.2 times the distance of its nearest, with each distance scaled by the two atoms' covalent radii, and any within the sum of those radii.

## The course of the search

Of the states, 25 lie within 5 meV/atom of the lowest, 57 within 10, 312 within 25, 1361 within 50 and 2582 within 100. After the first search, 3 more lineages each began from starts of their own, and then all were merged. Before the merger the first search ended at 0.0 meV/atom, and the others at 0.0, +27.4 and +1.5. No start reached the lowest state directly: it came from changing or reordering another. Within 50 meV/atom of it, starts reached 1361 states, 963 of them only once and 128 twice. By the Chao1 estimate about 3591 more in that range were missed.

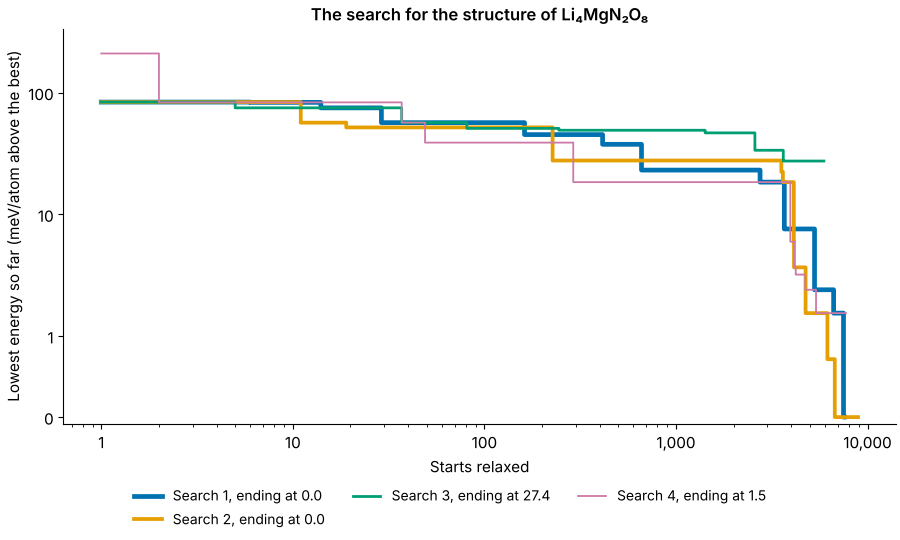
The lowest energy against the number of starts in 4 independent searches, which ended at 0.0, 0.0, 27.4 and 1.5 meV/atom above the lowest state. They were then merged, and 3,960 more starts, not shown, found nothing lower. The energy axis is linear up to 1 meV/atom and logarithmic above.

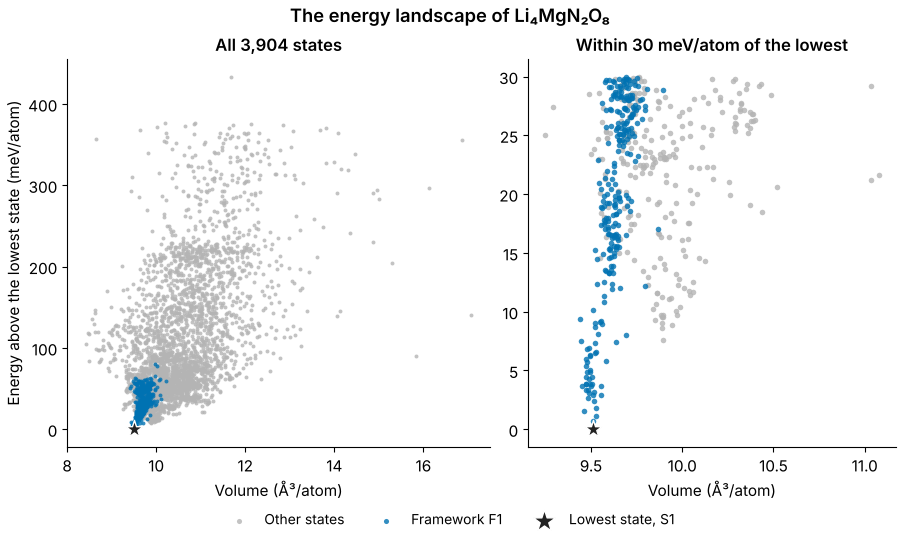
The energy and volume of the 3,904 states that the search relaxed fully, of which 512 lie within 30 meV/atom of the lowest. The lowest, S1, has space group P-1 and 9.51 Å³/atom. Only the lower starts were followed to the end, so high states are under-counted. A framework's colour marks any state that loosely matches its geometry, in a cell of any size.

## The low-lying structures

S1, with 60 atoms in the cell that was calculated:
P-1; a 6.160, b 8.268, c 11.360, α 84.6, β 82.2, γ 89.9
Li 2i 0.163 0.652 0.817
Li 2i 0.321 0.851 0.183
Li 2i 0.881 0.880 0.964
Li 2i 0.600 0.749 0.501
Li 2i 0.176 0.149 0.825
Li 2i 0.102 0.751 0.499
Li 2i 0.386 0.381 0.965
Li 2i 0.661 0.647 0.826
Mg 2i 0.383 0.881 0.959
Mg 2i 0.112 0.620 0.041
N 2i 0.375 0.550 0.336
N 2i 0.793 0.948 0.663
N 2i 0.294 0.952 0.663
N 2i 0.125 0.449 0.663
O 2i 0.371 0.630 0.424
O 2i 0.601 0.878 0.074
O 2i 0.332 0.869 0.577
O 2i 0.388 0.647 0.927
O 2i 0.191 0.891 0.760
O 2i 0.643 0.905 0.344
O 2i 0.070 0.594 0.655
O 2i 0.319 0.612 0.241
O 2i 0.167 0.133 0.424
O 2i 0.105 0.853 0.073
O 2i 0.691 0.886 0.759
O 2i 0.148 0.908 0.344
O 2i 0.108 0.378 0.074
O 2i 0.434 0.406 0.343
O 2i 0.871 0.633 0.423
O 2i 0.178 0.388 0.760
Li has 4 to 6 O at 1.90–2.33 Å (uncounted ones from 2.31); Mg has 4 O at 1.99–2.00 Å; N has 3 O at 1.24–1.25 Å.
Volume 9.51 Å³/atom. Energy 0.0 meV/atom.
By those neighbours, the Li polyhedra share corners and edges with one another and form a three-dimensional network; the Mg polyhedra share edges with one another and form chains; no two N share an anion. All the bonds between cations and anions together form a three-dimensional network.

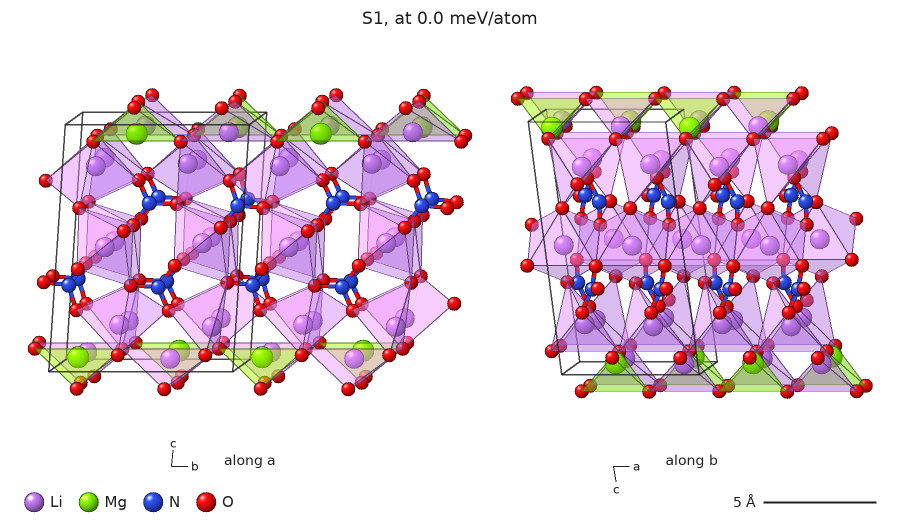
S1, at 0.0 meV/atom, seen along a (left) and along b (right), with its conventional cell outlined. Polyhedra are drawn round Li and Mg.

S2, with 60 atoms in the cell that was calculated:
P-1; a 6.149, b 8.338, c 11.955, α 75.0, β 75.1, γ 90.0
Li 2i 0.972 0.940 0.816
Li 2i 0.538 0.559 0.184
Li 2i 0.145 0.636 0.965
Li 1h 0.500 0.500 0.500
Li 2i 0.957 0.438 0.825
Li 1g 0.000 0.500 0.500
Li 2i 0.640 0.136 0.965
Li 2i 0.750 0.001 0.501
Li 2i 0.467 0.939 0.825
Mg 2i 0.647 0.640 0.959
Mg 2i 0.857 0.859 0.041
N 2i 0.369 0.782 0.336
N 2i 0.456 0.720 0.663
N 2i 0.956 0.717 0.663
N 2i 0.131 0.219 0.663
O 2i 0.294 0.659 0.423
O 2i 0.342 0.583 0.074
O 2i 0.968 0.841 0.577
O 2i 0.666 0.889 0.927
O 2i 0.988 0.731 0.760
O 2i 0.087 0.425 0.345
O 2i 0.180 0.077 0.654
O 2i 0.498 0.766 0.241
O 2i 0.533 0.156 0.424
O 2i 0.839 0.611 0.073
O 2i 0.487 0.736 0.759
O 2i 0.584 0.422 0.345
O 2i 0.838 0.083 0.074
O 2i 0.319 0.924 0.343
O 2i 0.794 0.657 0.423
O 2i 0.004 0.233 0.759
Li has 4 or 6 O at 1.90–2.26 Å (uncounted ones from 2.35); Mg has 4 O at 1.99–2.01 Å; N has 3 O at 1.24–1.25 Å.
Volume 9.51 Å³/atom. Energy +0.7 meV/atom.
By those neighbours, the Li polyhedra share corners and edges with one another and form a three-dimensional network; the Mg polyhedra share edges with one another and form chains; no two N share an anion. All the bonds between cations and anions together form a three-dimensional network.

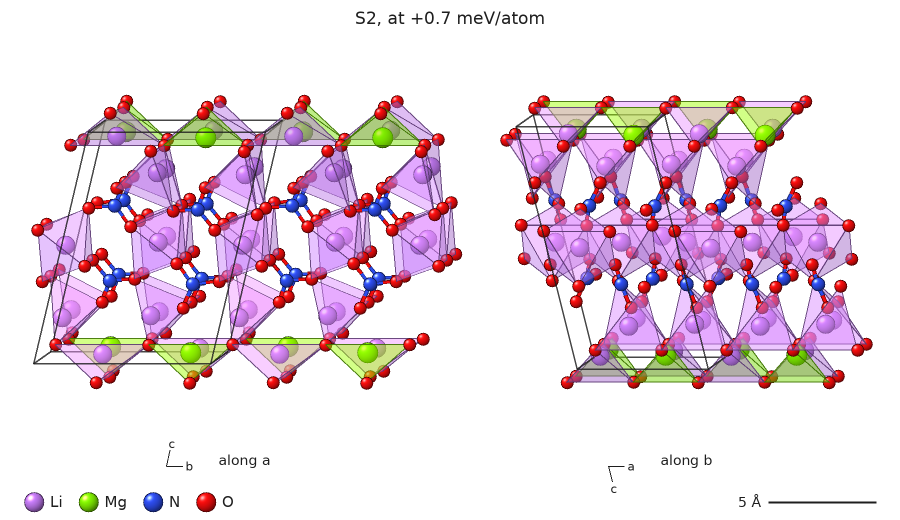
S2, at +0.7 meV/atom, seen along a (left) and along b (right), with its conventional cell outlined. Polyhedra are drawn round Li and Mg.

S3, with 60 atoms in the cell that was calculated:
P1; a 6.164, b 8.278, c 11.363, α 95.4, β 97.9, γ 90.1
Li 0.629 0.099 0.814
Li 0.472 0.888 0.173
Li 0.425 0.840 0.965
Li 0.697 0.498 0.499
Li 0.197 0.631 0.037
Li 0.648 0.596 0.825
Li 0.987 0.403 0.175
Li 0.931 0.396 0.969
Li 0.399 0.996 0.500
Li 0.129 0.101 0.815
Li 0.974 0.891 0.182
Li 0.197 0.499 0.499
Li 0.698 0.631 0.037
Li 0.148 0.598 0.825
Li 0.490 0.405 0.184
Li 0.901 0.997 0.500
Mg 0.193 0.128 0.038
Mg 0.923 0.858 0.958
Mg 0.429 0.378 0.962
Mg 0.693 0.127 0.038
N 0.425 0.700 0.337
N 0.007 0.299 0.661
N 0.094 0.197 0.335
N 0.176 0.799 0.664
N 0.926 0.698 0.337
N 0.507 0.298 0.661
N 0.594 0.194 0.336
N 0.676 0.797 0.663
O 0.114 0.359 0.757
O 0.363 0.842 0.345
O 0.944 0.155 0.654
O 0.486 0.643 0.241
O 0.965 0.380 0.574
O 0.702 0.893 0.071
O 0.428 0.615 0.422
O 0.920 0.621 0.927
O 0.126 0.863 0.760
O 0.150 0.342 0.341
O 0.229 0.654 0.657
O 0.998 0.131 0.238
O 0.170 0.878 0.575
O 0.706 0.370 0.075
O 0.632 0.115 0.424
O 0.414 0.134 0.925
O 0.615 0.357 0.757
O 0.867 0.842 0.346
O 0.444 0.154 0.654
O 0.985 0.641 0.241
O 0.465 0.380 0.575
O 0.199 0.893 0.071
O 0.927 0.614 0.422
O 0.420 0.603 0.927
O 0.627 0.859 0.761
O 0.649 0.339 0.343
O 0.731 0.653 0.655
O 0.499 0.128 0.238
O 0.670 0.878 0.576
O 0.209 0.370 0.075
O 0.132 0.118 0.424
O 0.913 0.096 0.925
Li has 3 to 6 O at 1.90–2.29 Å (uncounted ones from 2.36); Mg has 4 O at 1.95–2.04 Å; N has 3 O at 1.24–1.25 Å.
Volume 9.53 Å³/atom. Energy +1.1 meV/atom.
By those neighbours, the Li polyhedra share corners and edges with one another and form a three-dimensional network; the Mg polyhedra share corners and edges with one another and form chains; no two N share an anion. All the bonds between cations and anions together form a three-dimensional network.

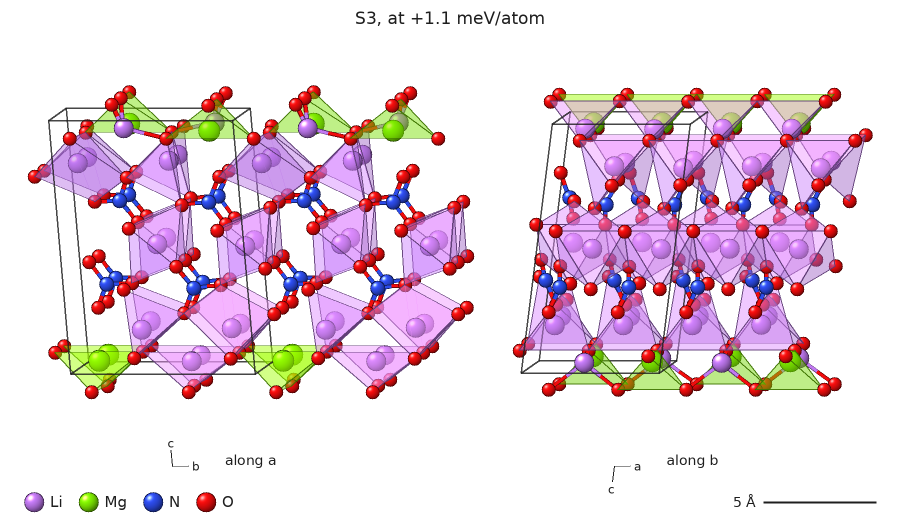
S3, at +1.1 meV/atom, seen along a (left) and along b (right), with its conventional cell outlined. Polyhedra are drawn round Li and Mg where four to nine neighbours enclose it.

S4, with 30 atoms in the cell that was calculated:
Cc; a 22.906, b 3.116, c 7.984, α 90.0, β 95.0, γ 90.0
Li 4a 0.836 0.974 0.761
Li 4a 0.658 0.514 0.469
Li 4a 0.765 0.497 0.994
Li 4a 0.996 0.320 0.366
Mg 4a 0.727 0.007 0.235
N 4a 0.579 0.323 0.165
N 4a 0.916 0.824 0.566
O 4a 0.536 0.316 0.251
O 4a 0.708 0.006 0.480
O 4a 0.960 0.184 0.984
O 4a 0.781 0.493 0.748
O 4a 0.869 0.018 0.006
O 4a 0.575 0.182 0.020
O 4a 0.919 0.677 0.711
O 4a 0.627 0.477 0.224
Li has 4 to 6 O at 1.91–2.23 Å; Mg has 4 O at 1.98–2.05 Å; N has 3 O at 1.24–1.26 Å.
Volume 9.46 Å³/atom. Energy +1.5 meV/atom.
By those neighbours, the Li polyhedra share corners and edges with one another and form a three-dimensional network; the Mg polyhedra share corners with one another and form sheets; no two N share an anion. All the bonds between cations and anions together form a three-dimensional network.

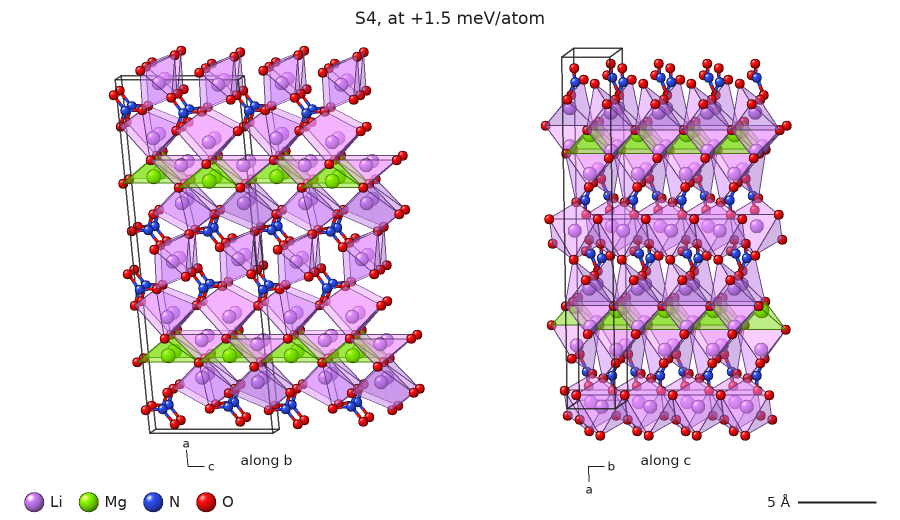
S4, at +1.5 meV/atom, seen along b (left) and along c (right), with its conventional cell outlined. Polyhedra are drawn round Li and Mg.

S5, with 60 atoms in the cell that was calculated:
P1; a 6.154, b 8.340, c 11.568, α 84.7, β 75.3, γ 89.9
Li 0.794 0.598 0.175
Li 0.711 0.893 0.826
Li 0.606 0.841 0.034
Li 0.499 0.998 0.500
Li 0.890 0.634 0.963
Li 0.779 0.100 0.187
Li 0.204 0.405 0.824
Li 0.110 0.400 0.031
Li 0.750 0.500 0.501
Li 0.294 0.598 0.175
Li 0.216 0.895 0.817
Li 0.000 0.998 0.500
Li 0.391 0.633 0.963
Li 0.279 0.102 0.186
Li 0.708 0.407 0.816
Li 0.249 0.501 0.501
Mg 0.893 0.130 0.962
Mg 0.103 0.860 0.043
Mg 0.606 0.379 0.039
Mg 0.392 0.130 0.962
N 0.882 0.702 0.664
N 0.292 0.800 0.336
N 0.206 0.199 0.665
N 0.117 0.300 0.339
N 0.382 0.700 0.663
N 0.793 0.798 0.337
N 0.707 0.197 0.664
N 0.617 0.299 0.339
O 0.262 0.866 0.240
O 0.937 0.847 0.656
O 0.331 0.654 0.344
O 0.751 0.643 0.759
O 0.283 0.879 0.424
O 0.407 0.896 0.929
O 0.717 0.118 0.576
O 0.090 0.624 0.073
O 0.246 0.362 0.244
O 0.170 0.346 0.658
O 0.064 0.155 0.346
O 0.234 0.132 0.761
O 0.042 0.381 0.425
O 0.410 0.371 0.925
O 0.457 0.617 0.579
O 0.587 0.137 0.076
O 0.762 0.862 0.240
O 0.435 0.845 0.654
O 0.832 0.652 0.345
O 0.252 0.641 0.759
O 0.782 0.879 0.423
O 0.909 0.896 0.929
O 0.217 0.121 0.577
O 0.590 0.605 0.072
O 0.747 0.360 0.244
O 0.671 0.343 0.656
O 0.564 0.154 0.347
O 0.733 0.130 0.761
O 0.543 0.381 0.425
O 0.908 0.371 0.925
O 0.955 0.619 0.579
O 0.087 0.096 0.076
Li has 3 to 6 O at 1.90–2.32 Å (uncounted ones from 2.38); Mg has 4 O at 1.95–2.04 Å; N has 3 O at 1.24–1.25 Å.
Volume 9.53 Å³/atom. Energy +1.8 meV/atom.
By those neighbours, the Li polyhedra share corners and edges with one another and form a three-dimensional network; the Mg polyhedra share corners and edges with one another and form chains; no two N share an anion. All the bonds between cations and anions together form a three-dimensional network.

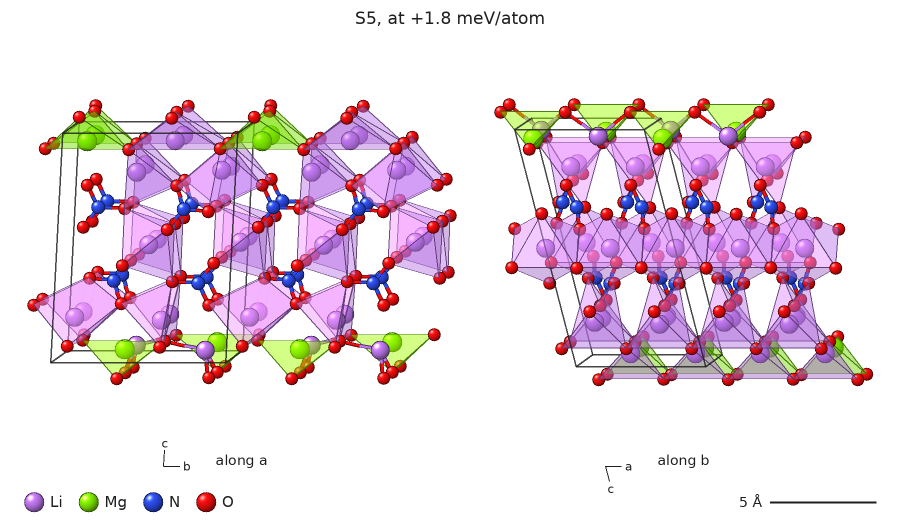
S5, at +1.8 meV/atom, seen along a (left) and along b (right), with its conventional cell outlined. Polyhedra are drawn round Li and Mg where four to nine neighbours enclose it.

S6, with 30 atoms in the cell that was calculated:
C2; a 22.514, b 3.090, c 8.242, α 90.0, β 95.1, γ 90.0
Li 4c 0.163 0.578 0.090
Li 4c 0.267 0.585 0.109
Li 2a 0.000 0.345 0.000
Li 4c 0.158 0.611 0.608
Li 2b 0.000 0.940 0.500
Mg 4c 0.230 0.096 0.360
N 4c 0.417 0.961 0.699
N 4c 0.419 0.302 0.202
O 4c 0.131 0.592 0.368
O 4c 0.421 0.859 0.845
O 4c 0.038 0.437 0.379
O 4c 0.286 0.597 0.399
O 4c 0.462 0.345 0.117
O 4c 0.213 0.084 0.123
O 4c 0.128 0.625 0.853
O 4c 0.423 0.432 0.346
Li has 3 to 6 O at 1.90–2.18 Å; Mg has 4 O at 1.96–2.06 Å; N has 3 O at 1.24–1.25 Å.
Volume 9.52 Å³/atom. Energy +2.4 meV/atom.
By those neighbours, the Li polyhedra share corners and edges with one another and form a three-dimensional network; the Mg polyhedra share corners and edges with one another and form chains; no two N share an anion. All the bonds between cations and anions together form a three-dimensional network.

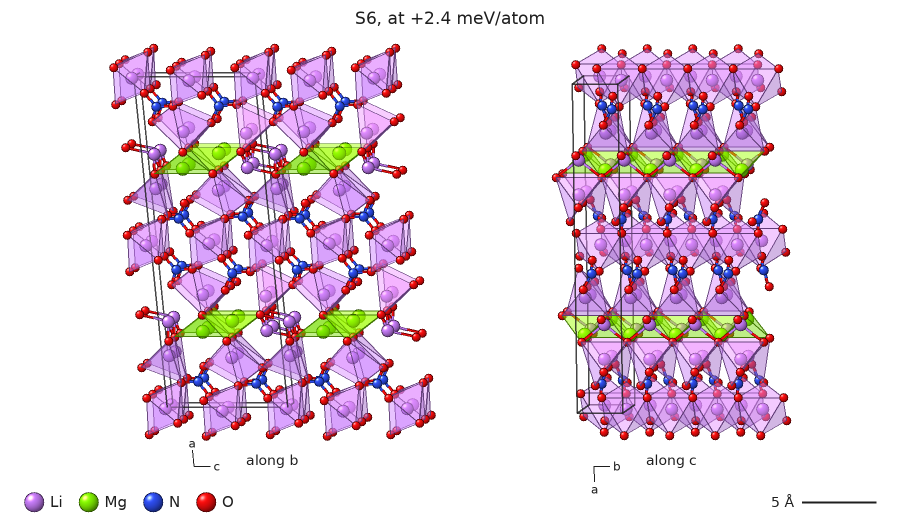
S6, at +2.4 meV/atom, seen along b (left) and along c (right), with its conventional cell outlined. Polyhedra are drawn round Li and Mg where four to nine neighbours enclose it.

S7, with 60 atoms in the cell that was calculated:
P1; a 3.105, b 8.107, c 22.701, α 84.9, β 90.0, γ 90.0
Li 0.139 0.990 0.660
Li 0.639 0.213 0.842
Li 0.111 0.491 0.767
Li 0.870 0.603 0.501
Li 0.103 0.514 0.663
Li 0.603 0.690 0.838
Li 0.611 0.712 0.734
Li 0.488 0.104 0.500
Li 0.699 0.998 0.160
Li 0.189 0.205 0.339
Li 0.179 0.232 0.231
Li 0.371 0.602 0.000
Li 0.652 0.499 0.160
Li 0.162 0.704 0.339
Li 0.172 0.732 0.232
Li 0.986 0.101 0.001
Mg 0.622 0.243 0.730
Mg 0.123 0.961 0.771
Mg 0.669 0.472 0.270
Mg 0.682 0.971 0.270
N 0.489 0.903 0.917
N 0.339 0.807 0.580
N 0.838 0.398 0.920
N 0.991 0.301 0.582
N 0.005 0.903 0.418
N 0.852 0.802 0.081
N 0.352 0.403 0.418
N 0.505 0.302 0.081
O 0.160 0.752 0.627
O 0.378 0.756 0.920
O 0.483 0.950 0.576
O 0.658 0.452 0.872
O 0.369 0.720 0.538
O 0.123 0.207 0.786
O 0.871 0.485 0.962
O 0.609 0.482 0.712
O 0.116 0.232 0.631
O 0.980 0.254 0.923
O 0.879 0.449 0.580
O 0.614 0.971 0.868
O 0.982 0.224 0.537
O 0.110 0.722 0.788
O 0.480 0.982 0.961
O 0.624 0.998 0.715
O 0.691 0.742 0.129
O 0.878 0.758 0.422
O 0.987 0.947 0.078
O 0.197 0.462 0.370
O 0.875 0.720 0.037
O 0.682 0.217 0.289
O 0.373 0.488 0.461
O 0.168 0.485 0.216
O 0.664 0.242 0.129
O 0.480 0.258 0.422
O 0.371 0.447 0.078
O 0.157 0.963 0.369
O 0.484 0.220 0.038
O 0.669 0.717 0.289
O 0.987 0.987 0.461
O 0.182 0.985 0.217
Li has 4 to 6 O at 1.90–2.32 Å; Mg has 4 O at 1.95–2.08 Å; N has 3 O at 1.24–1.26 Å.
Volume 9.49 Å³/atom. Energy +2.6 meV/atom.
By those neighbours, the Li polyhedra share corners and edges with one another and form a three-dimensional network; the Mg polyhedra share corners and edges with one another and form chains and sheets; no two N share an anion. All the bonds between cations and anions together form a three-dimensional network.

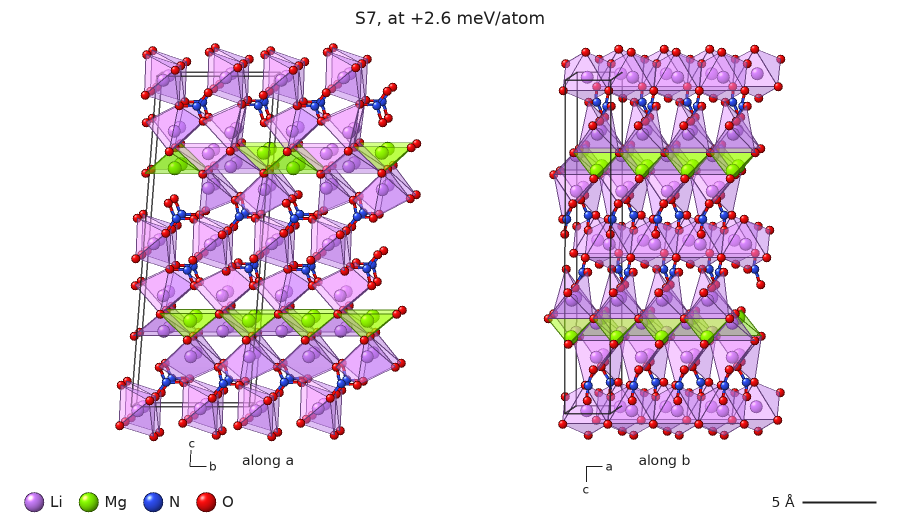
S7, at +2.6 meV/atom, seen along a (left) and along b (right), with its conventional cell outlined. Polyhedra are drawn round Li and Mg.

S8, with 60 atoms in the cell that was calculated:
P1; a 6.175, b 8.781, c 11.392, α 82.2, β 82.1, γ 69.5
Li 0.406 0.850 0.674
Li 0.858 0.657 0.315
Li 0.073 0.096 0.535
Li 0.969 0.247 0.000
Li 0.647 0.354 0.684
Li 0.099 0.139 0.327
Li 0.518 0.750 0.001
Li 0.967 0.883 0.463
Li 0.934 0.848 0.674
Li 0.355 0.656 0.325
Li 0.468 0.250 0.998
Li 0.149 0.352 0.684
Li 0.600 0.141 0.317
Li 0.305 0.643 0.531
Li 0.019 0.751 0.000
Li 0.438 0.881 0.462
Mg 0.699 0.380 0.461
Mg 0.809 0.633 0.537
Mg 0.566 0.106 0.542
Mg 0.199 0.379 0.461
N 0.566 0.449 0.165
N 0.846 0.050 0.836
N 0.143 0.951 0.164
N 0.427 0.550 0.838
N 0.067 0.446 0.164
N 0.349 0.049 0.835
N 0.645 0.951 0.160
N 0.926 0.549 0.838
O 0.762 0.114 0.740
O 0.051 0.592 0.157
O 0.476 0.904 0.844
O 0.504 0.383 0.262
O 0.798 0.131 0.924
O 0.089 0.623 0.424
O 0.190 0.866 0.079
O 0.684 0.864 0.574
O 0.506 0.610 0.744
O 0.009 0.095 0.155
O 0.433 0.406 0.845
O 0.232 0.895 0.260
O 0.345 0.632 0.925
O 0.822 0.144 0.429
O 0.640 0.370 0.076
O 0.917 0.386 0.574
O 0.272 0.111 0.737
O 0.550 0.594 0.159
O 0.977 0.906 0.842
O 0.006 0.380 0.261
O 0.297 0.131 0.923
O 0.596 0.624 0.424
O 0.691 0.867 0.075
O 0.185 0.864 0.571
O 0.003 0.608 0.742
O 0.511 0.095 0.152
O 0.934 0.405 0.845
O 0.734 0.895 0.256
O 0.846 0.632 0.924
O 0.328 0.144 0.428
O 0.142 0.367 0.075
O 0.436 0.348 0.574
Li has 3 to 6 O at 1.85–2.26 Å (uncounted ones from 2.33); Mg has 4 O at 1.98–2.06 Å; N has 3 O at 1.24–1.25 Å.
Volume 9.51 Å³/atom. Energy +2.9 meV/atom.
By those neighbours, the Li polyhedra share corners and edges with one another and form a three-dimensional network; the Mg polyhedra share corners and edges with one another and form sheets; no two N share an anion. All the bonds between cations and anions together form a three-dimensional network.

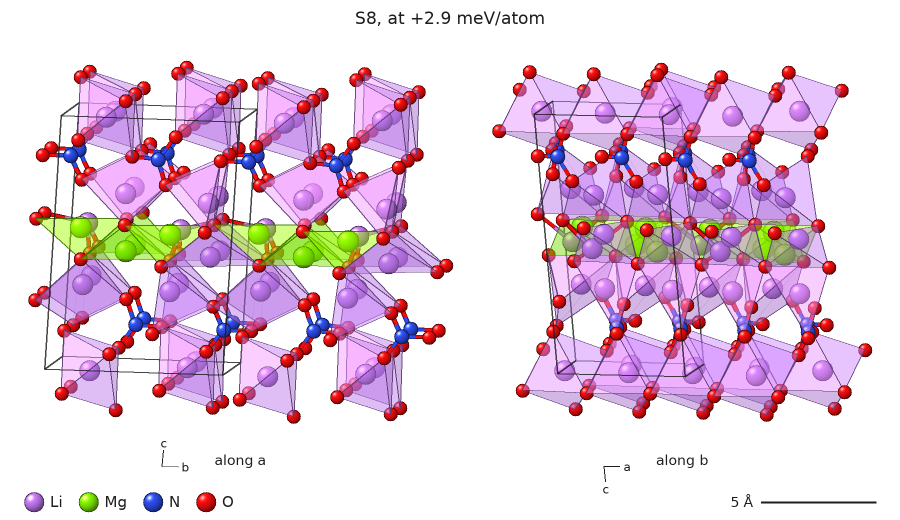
S8, at +2.9 meV/atom, seen along a (left) and along b (right), with its conventional cell outlined. Polyhedra are drawn round Li and Mg where four to nine neighbours enclose it.

S9, with 30 atoms in the cell that was calculated:
P-1; a 3.085, b 8.285, c 11.378, α 95.7, β 97.7, γ 90.2
Li 2i 0.361 0.151 0.188
Li 2i 0.204 0.747 0.501
Li 2i 0.322 0.643 0.173
Li 2i 0.771 0.405 0.036
Mg 2i 0.762 0.869 0.035
N 2i 0.413 0.053 0.662
N 2i 0.751 0.550 0.664
O 2i 0.383 0.884 0.242
O 2i 0.294 0.909 0.655
O 2i 0.670 0.868 0.426
O 2i 0.206 0.885 0.923
O 2i 0.743 0.632 0.578
O 2i 0.361 0.390 0.240
O 2i 0.866 0.407 0.655
O 2i 0.221 0.356 0.930
Li has 3 to 6 O at 1.91–2.19 Å; Mg has 4 O at 1.95–2.04 Å; N has 3 O at 1.24–1.25 Å.
Volume 9.56 Å³/atom. Energy +2.9 meV/atom.
By those neighbours, the Li polyhedra share corners and edges with one another and form chains; the Mg polyhedra share corners and edges with one another and form chains; no two N share an anion. All the bonds between cations and anions together form a three-dimensional network.

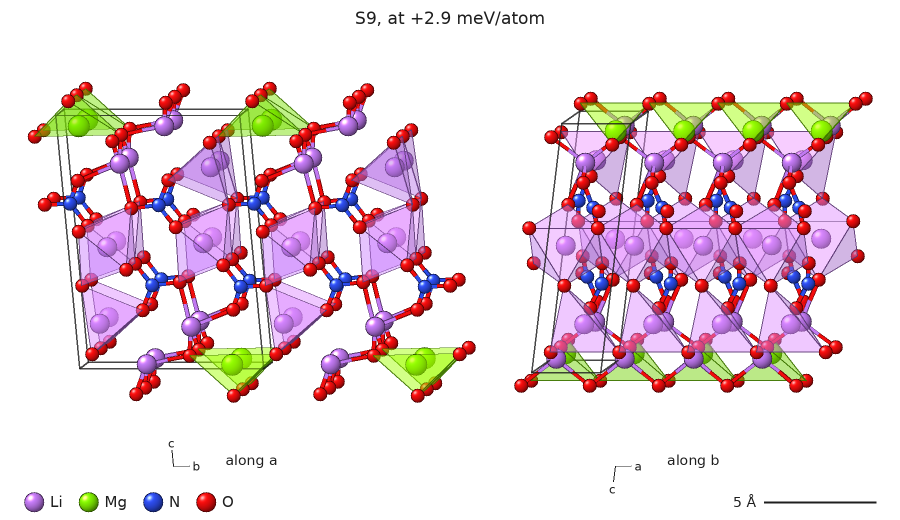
S9, at +2.9 meV/atom, seen along a (left) and along b (right), with its conventional cell outlined. Polyhedra are drawn round Li and Mg where four to nine neighbours enclose it.

S10, with 60 atoms in the cell that was calculated:
P1; a 6.194, b 8.713, c 11.435, α 92.2, β 97.8, γ 110.7
Li 0.505 0.479 0.309
Li 0.584 0.519 0.515
Li 0.780 0.866 0.979
Li 0.513 0.766 0.655
Li 0.777 0.965 0.295
Li 0.439 0.729 0.443
Li 0.224 0.368 0.978
Li 0.247 0.265 0.653
Li 0.016 0.477 0.300
Li 0.194 0.248 0.442
Li 0.281 0.868 0.981
Li 0.997 0.764 0.655
Li 0.262 0.964 0.296
Li 0.921 0.732 0.442
Li 0.724 0.369 0.979
Li 0.735 0.267 0.664
Mg 0.670 0.243 0.439
Mg 0.838 0.998 0.515
Mg 0.087 0.505 0.521
Mg 0.324 0.987 0.516
N 0.101 0.068 0.813
N 0.409 0.170 0.144
N 0.025 0.569 0.814
N 0.482 0.666 0.141
N 0.602 0.067 0.818
N 0.906 0.169 0.140
N 0.520 0.566 0.813
N 0.982 0.666 0.139
O 0.293 0.486 0.411
O 0.069 0.985 0.900
O 0.435 0.250 0.055
O 0.727 0.767 0.554
O 0.341 0.522 0.134
O 0.124 0.007 0.717
O 0.395 0.234 0.241
O 0.658 0.711 0.821
O 0.049 0.981 0.405
O 0.013 0.484 0.900
O 0.490 0.749 0.055
O 0.958 0.252 0.552
O 0.898 0.025 0.134
O 0.897 0.509 0.716
O 0.617 0.724 0.237
O 0.112 0.213 0.821
O 0.795 0.478 0.410
O 0.568 0.984 0.904
O 0.935 0.249 0.051
O 0.221 0.753 0.556
O 0.841 0.523 0.131
O 0.630 0.007 0.722
O 0.880 0.232 0.235
O 0.162 0.714 0.824
O 0.555 0.995 0.406
O 0.512 0.483 0.900
O 0.989 0.750 0.052
O 0.457 0.232 0.555
O 0.393 0.024 0.137
O 0.388 0.506 0.717
O 0.118 0.725 0.234
O 0.611 0.211 0.824
Li has 3 to 6 O at 1.87–2.35 Å (uncounted ones from 2.29); Mg has 4 O at 1.95–2.12 Å; N has 3 O at 1.24–1.26 Å.
Volume 9.49 Å³/atom. Energy +3.1 meV/atom.
By those neighbours, the Li polyhedra share corners and edges with one another and form a three-dimensional network; the Mg polyhedra share corners and edges with one another and form sheets; no two N share an anion. All the bonds between cations and anions together form a three-dimensional network.

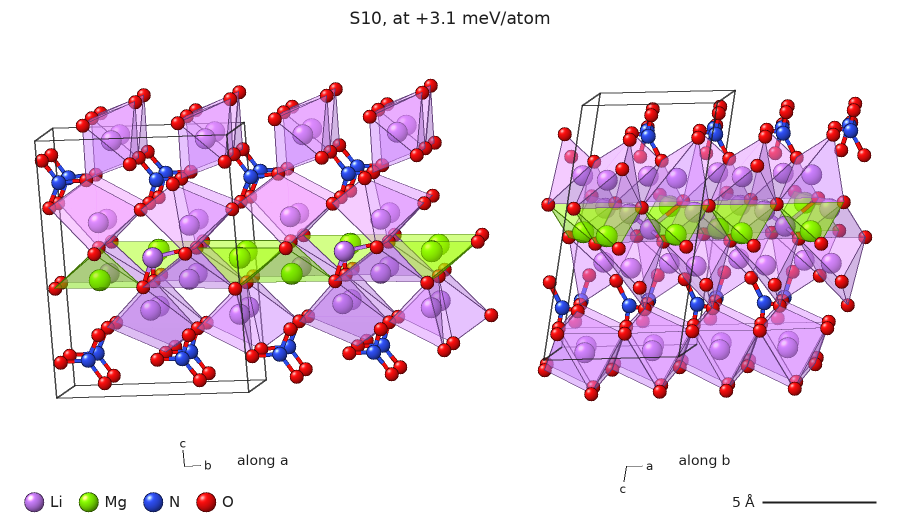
S10, at +3.1 meV/atom, seen along a (left) and along b (right), with its conventional cell outlined. Polyhedra are drawn round Li and Mg where four to nine neighbours enclose it.

S11, with 30 atoms in the cell that was calculated:
P-1; a 3.086, b 8.299, c 11.194, α 95.1, β 91.5, γ 90.1
Li 2i 0.256 0.394 0.685
Li 2i 0.727 0.091 0.326
Li 1c 0.000 0.500 0.000
Li 2i 0.244 0.892 0.466
Li 1d 0.500 0.000 0.000
Mg 2i 0.753 0.640 0.539
N 2i 0.932 0.797 0.161
N 2i 0.579 0.300 0.165
O 2i 0.513 0.378 0.076
O 2i 0.241 0.124 0.427
O 2i 0.238 0.146 0.744
O 2i 0.038 0.652 0.153
O 2i 0.991 0.882 0.077
O 2i 0.244 0.600 0.427
O 2i 0.277 0.632 0.738
O 2i 0.505 0.152 0.158
Li has 3 to 6 O at 1.91–2.22 Å; Mg has 4 O at 1.96–2.06 Å; N has 3 O at 1.24–1.25 Å.
Volume 9.52 Å³/atom. Energy +3.2 meV/atom.
By those neighbours, the Li polyhedra share corners and edges with one another and form a three-dimensional network; the Mg polyhedra share corners and edges with one another and form chains; no two N share an anion. All the bonds between cations and anions together form a three-dimensional network.

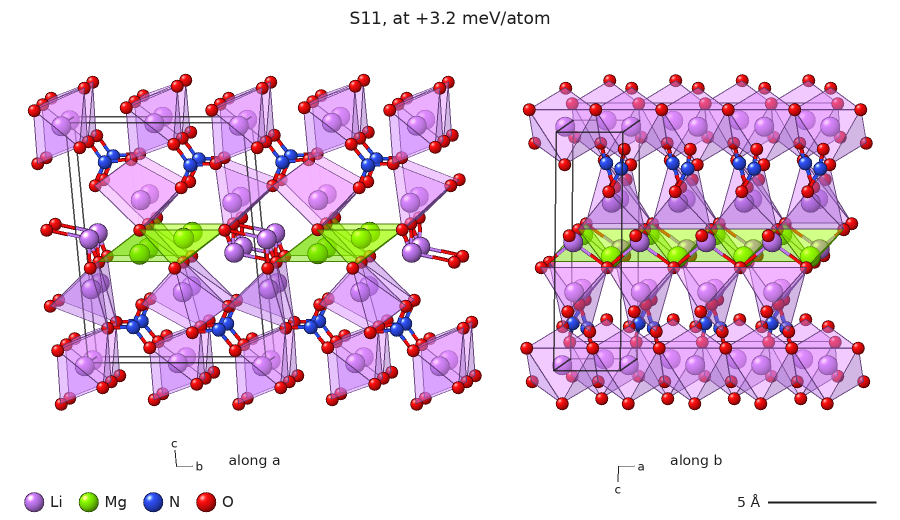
S11, at +3.2 meV/atom, seen along a (left) and along b (right), with its conventional cell outlined. Polyhedra are drawn round Li and Mg where four to nine neighbours enclose it.

S12, with 60 atoms in the cell that was calculated:
P1; a 6.199, b 8.141, c 11.421, α 84.8, β 82.0, γ 90.0
Li 0.008 0.197 0.181
Li 0.345 0.979 0.827
Li 0.768 0.468 0.033
Li 0.582 0.088 0.499
Li 0.990 0.681 0.180
Li 0.820 0.492 0.822
Li 0.285 0.949 0.038
Li 0.776 0.589 0.499
Li 0.493 0.199 0.181
Li 0.834 0.983 0.816
Li 0.283 0.465 0.035
Li 0.083 0.087 0.499
Li 0.479 0.682 0.171
Li 0.331 0.492 0.823
Li 0.278 0.588 0.499
Li 0.537 0.703 0.964
Mg 0.054 0.225 0.958
Mg 0.049 0.713 0.960
Mg 0.545 0.225 0.959
Mg 0.771 0.953 0.042
N 0.972 0.789 0.662
N 0.052 0.385 0.341
N 0.295 0.286 0.667
N 0.878 0.889 0.336
N 0.469 0.791 0.664
N 0.552 0.387 0.338
N 0.800 0.288 0.663
N 0.383 0.889 0.334
O 0.492 0.444 0.243
O 0.039 0.934 0.653
O 0.121 0.242 0.347
O 0.866 0.732 0.759
O 0.047 0.470 0.427
O 0.052 0.971 0.927
O 0.811 0.206 0.575
O 0.270 0.208 0.070
O 0.481 0.955 0.238
O 0.245 0.433 0.658
O 0.819 0.743 0.343
O 0.333 0.220 0.766
O 0.849 0.969 0.426
O 0.052 0.474 0.921
O 0.506 0.705 0.579
O 0.770 0.710 0.071
O 0.986 0.441 0.247
O 0.540 0.934 0.657
O 0.616 0.242 0.346
O 0.358 0.734 0.759
O 0.546 0.472 0.424
O 0.563 0.987 0.926
O 0.310 0.204 0.579
O 0.774 0.196 0.069
O 0.969 0.955 0.239
O 0.739 0.433 0.656
O 0.320 0.744 0.339
O 0.850 0.225 0.759
O 0.350 0.967 0.424
O 0.555 0.465 0.922
O 0.008 0.703 0.577
O 0.263 0.701 0.070
Li has 4 to 6 O at 1.87–2.31 Å (uncounted ones from 2.35); Mg has 4 O at 1.95–2.13 Å; N has 3 O at 1.24–1.26 Å.
Volume 9.47 Å³/atom. Energy +3.3 meV/atom.
By those neighbours, the Li polyhedra share corners and edges with one another and form a three-dimensional network; the Mg polyhedra share corners and edges with one another and form sheets; no two N share an anion. All the bonds between cations and anions together form a three-dimensional network.

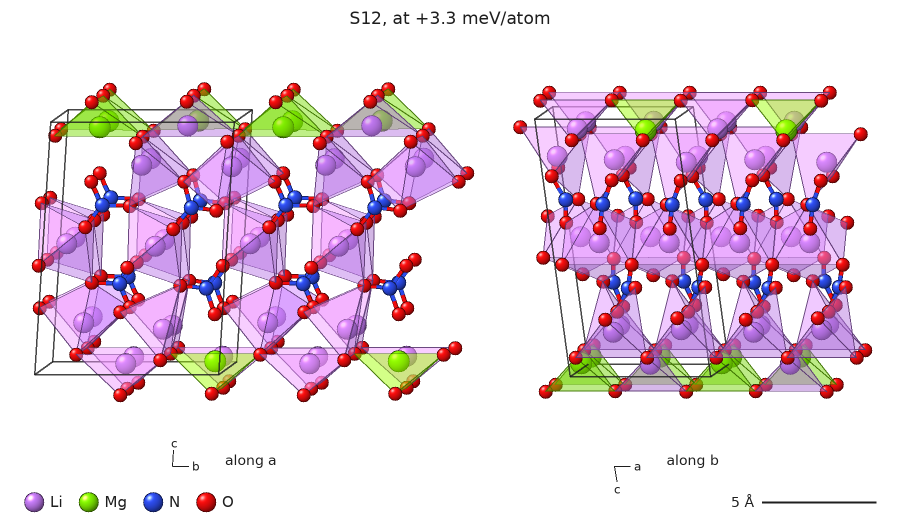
S12, at +3.3 meV/atom, seen along a (left) and along b (right), with its conventional cell outlined. Polyhedra are drawn round Li and Mg.

S13, with 60 atoms in the cell that was calculated:
P-1; a 6.194, b 8.714, c 11.431, α 92.0, β 98.0, γ 110.8
Li 2i 0.497 0.148 0.173
Li 2i 0.245 0.351 0.817
Li 2i 0.564 0.882 0.039
Li 2i 0.529 0.751 0.500
Li 2i 0.971 0.149 0.183
Li 2i 0.751 0.354 0.827
Li 2i 0.028 0.748 0.499
Li 2i 0.180 0.623 0.964
Mg 2i 0.680 0.623 0.961
Mg 2i 0.905 0.115 0.959
N 2i 0.728 0.549 0.664
N 2i 0.848 0.950 0.340
N 2i 0.655 0.049 0.667
N 2i 0.767 0.448 0.338
O 2i 0.878 0.891 0.245
O 2i 0.095 0.407 0.656
O 2i 0.358 0.096 0.342
O 2i 0.859 0.609 0.761
O 2i 0.817 0.868 0.427
O 2i 0.033 0.352 0.926
O 2i 0.683 0.133 0.580
O 2i 0.201 0.134 0.072
O 2i 0.633 0.387 0.242
O 2i 0.636 0.109 0.765
O 2i 0.761 0.366 0.425
O 2i 0.738 0.632 0.577
O 2i 0.462 0.622 0.074
O 2i 0.591 0.404 0.656
O 2i 0.853 0.094 0.346
O 2i 0.707 0.133 0.073
Li has 4 to 6 O at 1.88–2.30 Å (uncounted ones from 2.27); Mg has 4 O at 1.95–2.05 Å; N has 3 O at 1.24–1.26 Å.
Volume 9.48 Å³/atom. Energy +3.3 meV/atom.
By those neighbours, the Li polyhedra share corners and edges with one another and form a three-dimensional network; the Mg polyhedra share corners and edges with one another and form chains; no two N share an anion. All the bonds between cations and anions together form a three-dimensional network.

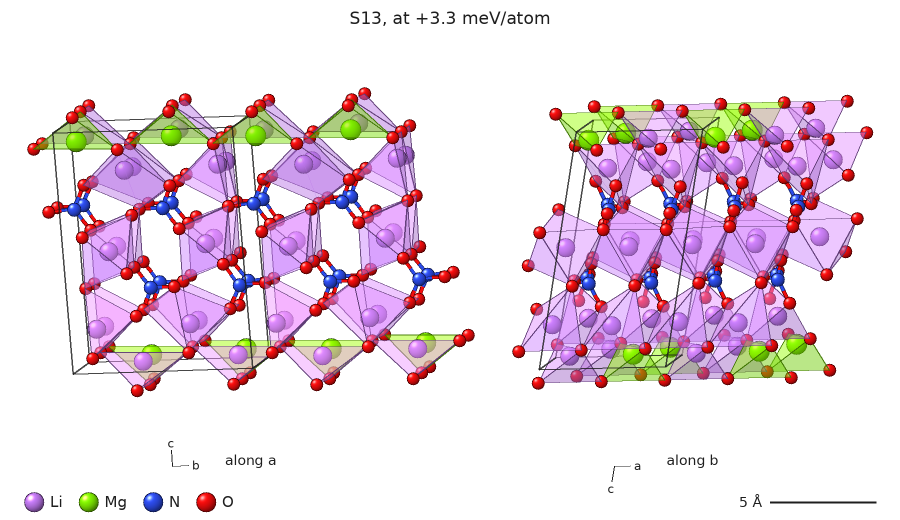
S13, at +3.3 meV/atom, seen along a (left) and along b (right), with its conventional cell outlined. Polyhedra are drawn round Li and Mg.

S14, with 60 atoms in the cell that was calculated:
P1; a 3.102, b 13.448, c 14.613, α 70.7, β 84.0, γ 83.4
Li 0.546 0.860 0.844
Li 0.075 0.581 0.446
Li 0.229 0.788 0.552
Li 0.591 0.119 0.575
Li 0.681 0.014 0.476
Li 0.144 0.160 0.397
Li 0.684 0.829 0.198
Li 0.257 0.042 0.308
Li 0.540 0.369 0.337
Li 0.130 0.412 0.152
Li 0.068 0.073 0.947
Li 0.225 0.290 0.055
Li 0.580 0.616 0.091
Li 0.138 0.656 0.907
Li 0.689 0.324 0.695
Li 0.254 0.533 0.812
Mg 0.671 0.732 0.748
Mg 0.133 0.916 0.645
Mg 0.666 0.247 0.241
Mg 0.676 0.491 0.996
N 0.132 0.810 0.379
N 0.640 0.090 0.763
N 0.471 0.059 0.126
N 0.294 0.350 0.515
N 0.124 0.306 0.878
N 0.638 0.600 0.267
N 0.478 0.559 0.632
N 0.289 0.845 0.016
O 0.116 0.802 0.789
O 0.537 0.559 0.547
O 0.609 0.095 0.847
O 0.687 0.838 0.613
O 0.744 0.166 0.693
O 0.283 0.638 0.651
O 0.562 0.007 0.749
O 0.003 0.734 0.448
O 0.133 0.053 0.542
O 0.142 0.809 0.294
O 0.222 0.348 0.601
O 0.701 0.106 0.342
O 0.153 0.426 0.447
O 0.256 0.886 0.398
O 0.512 0.275 0.494
O 0.595 0.984 0.196
O 0.110 0.311 0.286
O 0.534 0.055 0.041
O 0.614 0.603 0.351
O 0.682 0.347 0.099
O 0.772 0.675 0.198
O 0.279 0.140 0.141
O 0.525 0.523 0.249
O 0.992 0.230 0.945
O 0.122 0.554 0.041
O 0.151 0.306 0.793
O 0.221 0.848 0.100
O 0.696 0.592 0.855
O 0.149 0.919 0.946
O 0.237 0.383 0.898
O 0.505 0.768 0.998
O 0.606 0.482 0.700
Li has 3 to 6 O at 1.89–2.30 Å (uncounted ones from 2.36); Mg has 4 O at 1.96–2.15 Å; N has 3 O at 1.23–1.26 Å.
Volume 9.50 Å³/atom. Energy +3.6 meV/atom.

S15, with 30 atoms in the cell that was calculated:
Pc; a 11.331, b 3.109, c 8.080, α 90.0, β 95.1, γ 90.0
Li 2a 0.325 0.985 0.239
Li 2a 0.683 0.509 0.034
Li 2a 0.468 0.498 0.006
Li 2a 0.006 0.744 0.134
Mg 2a 0.545 0.003 0.266
N 2a 0.840 0.318 0.337
N 2a 0.166 0.816 0.433
O 2a 0.925 0.267 0.252
O 2a 0.583 0.003 0.021
O 2a 0.078 0.230 0.015
O 2a 0.437 0.500 0.252
O 2a 0.259 0.020 0.996
O 2a 0.848 0.219 0.486
O 2a 0.160 0.700 0.286
O 2a 0.743 0.474 0.275
Li has 4 to 6 O at 1.91–2.27 Å; Mg has 4 O at 1.97–2.07 Å; N has 3 O at 1.24–1.26 Å.
Volume 9.45 Å³/atom. Energy +3.7 meV/atom.

S16, with 30 atoms in the cell that was calculated:
P21; a 8.344, b 3.081, c 11.212, α 90.0, β 95.9, γ 90.0
Li 2a 0.651 0.755 0.688
Li 2a 0.906 0.247 0.537
Li 2a 0.753 0.999 0.999
Li 2a 0.145 0.738 0.674
Mg 2a 0.370 0.244 0.534
N 2a 0.050 0.073 0.164
N 2a 0.447 0.923 0.839
O 2a 0.632 0.488 0.075
O 2a 0.386 0.747 0.422
O 2a 0.869 0.510 0.921
O 2a 0.145 0.244 0.570
O 2a 0.383 0.762 0.743
O 2a 0.905 0.979 0.156
O 2a 0.593 0.014 0.846
O 2a 0.112 0.234 0.260
Li has 3 to 6 O at 1.92–2.15 Å; Mg has 4 O at 1.96–2.04 Å; N has 3 O at 1.24–1.25 Å.
Volume 9.56 Å³/atom. Energy +3.7 meV/atom.

S17, with 60 atoms in the cell that was calculated:
P1; a 6.191, b 8.751, c 11.387, α 92.3, β 97.7, γ 110.6
Li 0.492 0.465 0.304
Li 0.564 0.500 0.512
Li 0.291 0.868 0.979
Li 0.984 0.751 0.649
Li 0.776 0.973 0.295
Li 0.739 0.371 0.980
Li 0.736 0.277 0.664
Li 0.993 0.466 0.304
Li 0.066 0.500 0.512
Li 0.176 0.255 0.444
Li 0.791 0.867 0.979
Li 0.491 0.757 0.659
Li 0.247 0.976 0.296
Li 0.911 0.719 0.439
Li 0.237 0.367 0.977
Li 0.234 0.280 0.652
Mg 0.669 0.245 0.442
Mg 0.832 0.999 0.520
Mg 0.416 0.730 0.435
Mg 0.310 0.998 0.521
N 0.608 0.066 0.817
N 0.411 0.167 0.141
N 0.531 0.570 0.817
N 0.489 0.669 0.144
N 0.105 0.064 0.810
N 0.910 0.168 0.140
N 0.033 0.572 0.817
N 0.993 0.670 0.143
O 0.283 0.491 0.403
O 0.581 0.988 0.907
O 0.950 0.252 0.054
O 0.706 0.761 0.548
O 0.359 0.523 0.136
O 0.617 0.999 0.720
O 0.381 0.224 0.237
O 0.175 0.714 0.825
O 0.040 0.989 0.406
O 0.526 0.484 0.902
O 0.998 0.749 0.054
O 0.941 0.242 0.555
O 0.907 0.024 0.133
O 0.393 0.515 0.722
O 0.610 0.734 0.243
O 0.626 0.212 0.824
O 0.774 0.472 0.404
O 0.079 0.987 0.899
O 0.448 0.251 0.055
O 0.215 0.762 0.549
O 0.861 0.525 0.137
O 0.110 0.996 0.712
O 0.870 0.224 0.233
O 0.671 0.713 0.826
O 0.538 0.987 0.409
O 0.028 0.485 0.901
O 0.500 0.750 0.056
O 0.450 0.242 0.555
O 0.400 0.022 0.133
O 0.894 0.517 0.721
O 0.122 0.736 0.239
O 0.128 0.211 0.816
Li has 4 to 6 O at 1.89–2.29 Å (uncounted ones from 2.37); Mg has 4 O at 1.95–2.15 Å; N has 3 O at 1.24–1.26 Å.
Volume 9.50 Å³/atom. Energy +3.8 meV/atom.

S18, with 45 atoms in the cell that was calculated:
P1; a 3.116, b 11.948, c 12.561, α 66.7, β 83.1, γ 89.1
Li 0.546 0.082 0.699
Li 0.110 0.969 0.561
Li 0.111 0.229 0.024
Li 0.198 0.055 0.348
Li 0.527 0.404 0.708
Li 0.107 0.302 0.559
Li 0.642 0.571 0.024
Li 0.217 0.395 0.345
Li 0.562 0.745 0.704
Li 0.112 0.633 0.567
Li 0.882 0.899 0.025
Li 0.203 0.718 0.353
Mg 0.642 0.168 0.482
Mg 0.647 0.498 0.490
Mg 0.644 0.832 0.487
N 0.219 0.974 0.190
N 0.523 0.823 0.865
N 0.466 0.310 0.190
N 0.704 0.150 0.863
N 0.042 0.646 0.192
N 0.280 0.487 0.865
O 0.095 0.125 0.588
O 0.553 0.279 0.107
O 0.423 0.842 0.956
O 0.661 0.016 0.446
O 0.703 0.727 0.872
O 0.283 0.900 0.290
O 0.442 0.898 0.769
O 0.043 0.071 0.180
O 0.096 0.451 0.596
O 0.082 0.614 0.108
O 0.664 0.179 0.949
O 0.665 0.352 0.444
O 0.874 0.053 0.870
O 0.264 0.238 0.285
O 0.568 0.217 0.770
O 0.573 0.413 0.182
O 0.096 0.789 0.595
O 0.332 0.951 0.103
O 0.191 0.514 0.951
O 0.658 0.679 0.452
O 0.165 0.385 0.870
O 0.176 0.580 0.287
O 0.488 0.559 0.772
O 0.876 0.744 0.183
Li has 4 to 6 O at 1.90–2.39 Å (uncounted ones from 2.38); Mg has 4 O at 1.97–2.05 Å; N has 3 O at 1.24–1.26 Å.
Volume 9.47 Å³/atom. Energy +3.8 meV/atom.

S19, with 60 atoms in the cell that was calculated:
P1; a 6.164, b 8.842, c 11.585, α 89.9, β 75.4, γ 69.7
Li 0.913 0.149 0.685
Li 0.994 0.843 0.314
Li 0.390 0.856 0.530
Li 0.583 0.750 0.000
Li 0.189 0.653 0.673
Li 0.244 0.357 0.316
Li 0.582 0.251 0.998
Li 0.304 0.617 0.461
Li 0.414 0.147 0.684
Li 0.489 0.844 0.323
Li 0.084 0.750 0.999
Li 0.664 0.651 0.673
Li 0.739 0.359 0.325
Li 0.611 0.406 0.534
Li 0.083 0.252 0.998
Li 0.776 0.618 0.460
Mg 0.040 0.120 0.460
Mg 0.114 0.394 0.541
Mg 0.881 0.867 0.537
Mg 0.540 0.121 0.460
N 0.389 0.051 0.163
N 0.350 0.950 0.837
N 0.318 0.549 0.160
N 0.275 0.451 0.835
N 0.887 0.053 0.162
N 0.848 0.951 0.837
N 0.817 0.548 0.163
N 0.777 0.452 0.835
O 0.511 0.889 0.743
O 0.925 0.906 0.155
O 0.722 0.097 0.845
O 0.381 0.119 0.260
O 0.317 0.869 0.924
O 0.681 0.878 0.423
O 0.349 0.632 0.076
O 0.739 0.113 0.574
O 0.275 0.385 0.739
O 0.446 0.403 0.152
O 0.243 0.597 0.842
O 0.157 0.608 0.255
O 0.305 0.371 0.922
O 0.436 0.356 0.427
O 0.362 0.129 0.075
O 0.980 0.636 0.572
O 0.007 0.890 0.742
O 0.425 0.903 0.157
O 0.222 0.096 0.844
O 0.879 0.121 0.259
O 0.817 0.869 0.923
O 0.174 0.878 0.423
O 0.847 0.633 0.078
O 0.219 0.153 0.573
O 0.782 0.388 0.737
O 0.946 0.403 0.154
O 0.743 0.599 0.843
O 0.656 0.607 0.258
O 0.805 0.371 0.921
O 0.941 0.355 0.427
O 0.861 0.132 0.075
O 0.481 0.636 0.569
Li has 3 to 6 O at 1.85–2.30 Å (uncounted ones from 2.36); Mg has 4 O at 1.99–2.06 Å; N has 3 O at 1.24–1.25 Å.
Volume 9.51 Å³/atom. Energy +3.8 meV/atom.

S20, with 60 atoms in the cell that was calculated:
P1; a 6.194, b 8.146, c 11.415, α 84.8, β 82.2, γ 90.0
Li 0.923 0.192 0.174
Li 0.770 0.987 0.828
Li 0.997 0.089 0.501
Li 0.970 0.217 0.964
Li 0.899 0.689 0.183
Li 0.256 0.486 0.818
Li 0.712 0.959 0.039
Li 0.190 0.589 0.500
Li 0.448 0.188 0.183
Li 0.274 0.986 0.818
Li 0.707 0.459 0.039
Li 0.498 0.089 0.500
Li 0.429 0.692 0.173
Li 0.754 0.487 0.829
Li 0.691 0.589 0.501
Li 0.487 0.717 0.964
Mg 0.205 0.458 0.041
Mg 0.964 0.720 0.960
Mg 0.495 0.220 0.960
Mg 0.213 0.958 0.041
N 0.390 0.788 0.661
N 0.470 0.390 0.337
N 0.716 0.290 0.667
N 0.295 0.887 0.335
N 0.890 0.790 0.666
N 0.974 0.388 0.336
N 0.218 0.288 0.660
N 0.801 0.891 0.338
O 0.928 0.449 0.238
O 0.956 0.935 0.658
O 0.536 0.246 0.344
O 0.286 0.727 0.757
O 0.959 0.471 0.423
O 0.485 0.984 0.927
O 0.228 0.207 0.572
O 0.209 0.204 0.074
O 0.907 0.951 0.243
O 0.154 0.433 0.654
O 0.229 0.743 0.344
O 0.768 0.230 0.765
O 0.765 0.973 0.425
O 0.478 0.463 0.927
O 0.921 0.707 0.580
O 0.697 0.705 0.073
O 0.410 0.449 0.242
O 0.456 0.933 0.655
O 0.033 0.243 0.345
O 0.789 0.730 0.764
O 0.462 0.473 0.424
O 0.997 0.963 0.927
O 0.727 0.207 0.581
O 0.705 0.205 0.073
O 0.393 0.947 0.237
O 0.654 0.435 0.659
O 0.733 0.746 0.345
O 0.274 0.227 0.756
O 0.267 0.971 0.422
O 0.990 0.484 0.927
O 0.424 0.707 0.573
O 0.193 0.704 0.073
Li has 4 to 6 O at 1.88–2.28 Å (uncounted ones from 2.26); Mg has 4 O at 1.95–2.07 Å; N has 3 O at 1.24–1.26 Å.
Volume 9.47 Å³/atom. Energy +3.8 meV/atom.

S21, with 60 atoms in the cell that was calculated:
P1; a 6.182, b 8.788, c 11.243, α 84.9, β 89.9, γ 69.4
Li 0.559 0.398 0.693
Li 0.529 0.445 0.486
Li 0.731 0.290 0.022
Li 0.894 0.190 0.346
Li 0.292 0.886 0.707
Li 0.664 0.651 0.559
Li 0.229 0.788 0.021
Li 0.167 0.688 0.345
Li 0.046 0.397 0.702
Li 0.905 0.170 0.558
Li 0.231 0.290 0.022
Li 0.409 0.188 0.336
Li 0.806 0.886 0.706
Li 0.179 0.654 0.559
Li 0.729 0.789 0.020
Li 0.652 0.689 0.345
Mg 0.428 0.165 0.562
Mg 0.285 0.920 0.485
Mg 0.029 0.427 0.479
Mg 0.799 0.909 0.484
N 0.344 0.490 0.186
N 0.613 0.092 0.858
N 0.416 0.990 0.183
N 0.546 0.587 0.859
N 0.845 0.491 0.188
N 0.115 0.091 0.861
N 0.917 0.991 0.187
N 0.045 0.588 0.862
O 0.796 0.408 0.590
O 0.416 0.408 0.101
O 0.548 0.171 0.946
O 0.669 0.151 0.444
O 0.673 0.441 0.867
O 0.293 0.427 0.282
O 0.652 0.157 0.761
O 0.795 0.138 0.180
O 0.046 0.903 0.596
O 0.427 0.909 0.097
O 0.532 0.670 0.945
O 0.406 0.690 0.447
O 0.136 0.944 0.866
O 0.526 0.926 0.279
O 0.431 0.648 0.765
O 0.318 0.637 0.179
O 0.296 0.399 0.590
O 0.915 0.407 0.103
O 0.046 0.170 0.949
O 0.167 0.174 0.448
O 0.170 0.442 0.869
O 0.804 0.428 0.287
O 0.165 0.155 0.767
O 0.296 0.137 0.176
O 0.538 0.918 0.596
O 0.927 0.908 0.101
O 0.033 0.670 0.948
O 0.913 0.675 0.445
O 0.642 0.944 0.865
O 0.030 0.927 0.282
O 0.930 0.649 0.767
O 0.814 0.638 0.178
Li has 3 to 6 O at 1.88–2.31 Å (uncounted ones from 2.27); Mg has 4 O at 1.95–2.14 Å; N has 3 O at 1.24–1.26 Å.
Volume 9.49 Å³/atom. Energy +4.3 meV/atom.

S22, with 60 atoms in the cell that was calculated:
P1; a 6.189, b 8.211, c 11.602, α 84.9, β 75.5, γ 89.9
Li 0.975 0.394 0.819
Li 0.040 0.097 0.178
Li 0.134 0.125 0.965
Li 0.500 0.000 0.502
Li 0.447 0.910 0.820
Li 0.033 0.608 0.175
Li 0.137 0.640 0.963
Li 0.253 0.502 0.503
Li 0.460 0.391 0.820
Li 0.551 0.096 0.180
Li 0.646 0.122 0.968
Li 0.999 0.002 0.502
Li 0.956 0.907 0.830
Li 0.542 0.605 0.185
Li 0.753 0.502 0.501
Li 0.865 0.889 0.037
Mg 0.860 0.365 0.041
Mg 0.352 0.876 0.042
Mg 0.351 0.364 0.043
Mg 0.653 0.636 0.959
N 0.544 0.300 0.338
N 0.136 0.204 0.662
N 0.366 0.799 0.339
N 0.458 0.700 0.664
N 0.050 0.302 0.334
N 0.638 0.204 0.661
N 0.870 0.798 0.336
N 0.952 0.702 0.667
O 0.003 0.145 0.756
O 0.081 0.153 0.343
O 0.699 0.349 0.653
O 0.512 0.366 0.242
O 0.207 0.120 0.576
O 0.838 0.126 0.079
O 0.799 0.882 0.421
O 0.161 0.381 0.931
O 0.489 0.633 0.759
O 0.813 0.652 0.343
O 0.913 0.850 0.660
O 0.494 0.858 0.242
O 0.473 0.622 0.575
O 0.346 0.619 0.074
O 0.035 0.383 0.421
O 0.159 0.888 0.931
O 0.506 0.145 0.755
O 0.584 0.152 0.345
O 0.196 0.350 0.655
O 0.033 0.370 0.235
O 0.708 0.120 0.575
O 0.342 0.115 0.079
O 0.296 0.885 0.423
O 0.655 0.395 0.931
O 0.973 0.634 0.765
O 0.312 0.653 0.348
O 0.414 0.848 0.658
O 0.002 0.858 0.242
O 0.972 0.623 0.578
O 0.836 0.601 0.076
O 0.534 0.381 0.424
O 0.654 0.879 0.930
Li has 3 to 6 O at 1.87–2.24 Å; Mg has 4 O at 1.96–2.15 Å; N has 3 O at 1.24–1.26 Å.
Volume 9.47 Å³/atom. Energy +4.5 meV/atom.

S40, with 30 atoms in the cell that was calculated:
P1; a 3.012, b 7.343, c 13.873, α 75.4, β 88.5, γ 89.0
Li 0.199 0.115 0.561
Li 0.215 0.838 0.365
Li 0.698 0.112 0.434
Li 0.913 0.807 0.946
Li 0.191 0.638 0.717
Li 0.729 0.625 0.272
Li 0.681 0.394 0.629
Li 0.891 0.263 0.062
Mg 0.206 0.470 0.468
Mg 0.694 0.760 0.523
N 0.422 0.290 0.235
N 0.708 0.450 0.895
N 0.219 0.854 0.109
N 0.419 0.995 0.766
O 0.376 0.311 0.143
O 0.194 0.947 0.476
O 0.889 0.532 0.952
O 0.704 0.284 0.516
O 0.686 0.529 0.803
O 0.026 0.997 0.060
O 0.272 0.925 0.700
O 0.616 0.150 0.284
O 0.368 0.736 0.065
O 0.717 0.660 0.397
O 0.421 0.894 0.855
O 0.186 0.576 0.596
O 0.557 0.155 0.747
O 0.275 0.415 0.275
O 0.560 0.291 0.930
O 0.256 0.822 0.202
Li has 3 to 5 O at 1.81–2.27 Å (uncounted ones from 2.20); Mg has 5 O at 2.02–2.14 Å; N has 3 O at 1.22–1.26 Å.
Volume 9.89 Å³/atom. Energy +7.6 meV/atom.
By those neighbours, the Li polyhedra share corners and edges with one another and form chains and sheets; the Mg polyhedra share edges with one another and form chains; no two N share an anion. All the bonds between cations and anions together form a three-dimensional network.

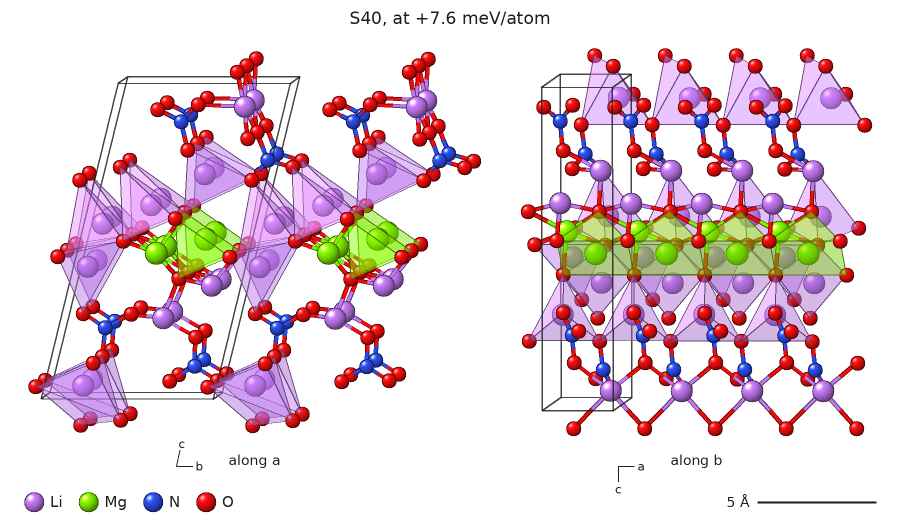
S40, at +7.6 meV/atom, seen along a (left) and along b (right), with its conventional cell outlined. Polyhedra are drawn round Li and Mg where four to nine neighbours enclose it.

S43, with 30 atoms in the cell that was calculated:
P-1; a 3.004, b 7.533, c 13.395, α 101.5, β 91.6, γ 91.9
Li 2i 0.232 0.014 0.437
Li 2i 0.269 0.702 0.628
Li 2i 0.763 0.063 0.913
Li 2i 0.226 0.505 0.272
Mg 2i 0.249 0.354 0.532
N 2i 0.154 0.178 0.766
N 2i 0.808 0.282 0.119
O 2i 0.264 0.202 0.859
O 2i 0.261 0.829 0.517
O 2i 0.003 0.399 0.085
O 2i 0.687 0.309 0.209
O 2i 0.275 0.876 0.936
O 2i 0.736 0.704 0.284
O 2i 0.932 0.040 0.725
O 2i 0.758 0.537 0.599
Li has 4 or 5 O at 1.81–2.19 Å (uncounted ones from 2.19); Mg has 5 O at 2.03–2.14 Å; N has 3 O at 1.21–1.28 Å.
Volume 9.89 Å³/atom. Energy +8.6 meV/atom.
By those neighbours, the Li polyhedra share corners and edges with one another and form chains; the Mg polyhedra share edges with one another and form chains; no two N share an anion. All the bonds between cations and anions together form a three-dimensional network.

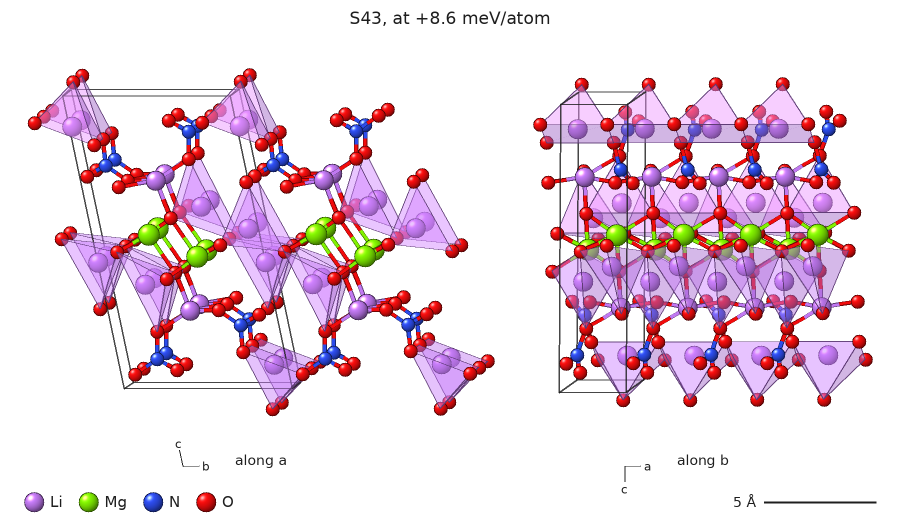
S43, at +8.6 meV/atom, seen along a (left) and along b (right), with its conventional cell outlined. Polyhedra are drawn round Li where four to nine neighbours enclose it.

S47, with 30 atoms in the cell that was calculated:
P1; a 3.009, b 7.333, c 13.908, α 104.7, β 90.4, γ 91.4
Li 0.007 0.888 0.563
Li 0.000 0.165 0.367
Li 0.491 0.889 0.436
Li 0.589 0.195 0.950
Li 0.014 0.364 0.718
Li 0.504 0.379 0.276
Li 0.527 0.608 0.632
Li 0.611 0.735 0.066
Mg 0.008 0.533 0.471
Mg 0.505 0.242 0.524
N 0.180 0.710 0.238
N 0.502 0.552 0.894
N 0.974 0.144 0.113
N 0.993 0.004 0.770
O 0.112 0.685 0.146
O 0.996 0.053 0.477
O 0.653 0.473 0.957
O 0.509 0.720 0.520
O 0.515 0.470 0.803
O 0.776 0.999 0.065
O 0.073 0.079 0.700
O 0.387 0.851 0.285
O 0.122 0.260 0.067
O 0.509 0.343 0.400
O 0.067 0.100 0.858
O 0.012 0.425 0.598
O 0.846 0.842 0.753
O 0.040 0.587 0.280
O 0.349 0.710 0.923
O 0.020 0.181 0.205
Li has 3 to 5 O at 1.81–2.28 Å (uncounted ones from 2.19); Mg has 5 O at 2.00–2.15 Å; N has 3 O at 1.22–1.26 Å.
Volume 9.89 Å³/atom. Energy +9.1 meV/atom.
By those neighbours, the Li polyhedra share corners and edges with one another and form chains and sheets; the Mg polyhedra share edges with one another and form chains; no two N share an anion. All the bonds between cations and anions together form a three-dimensional network.

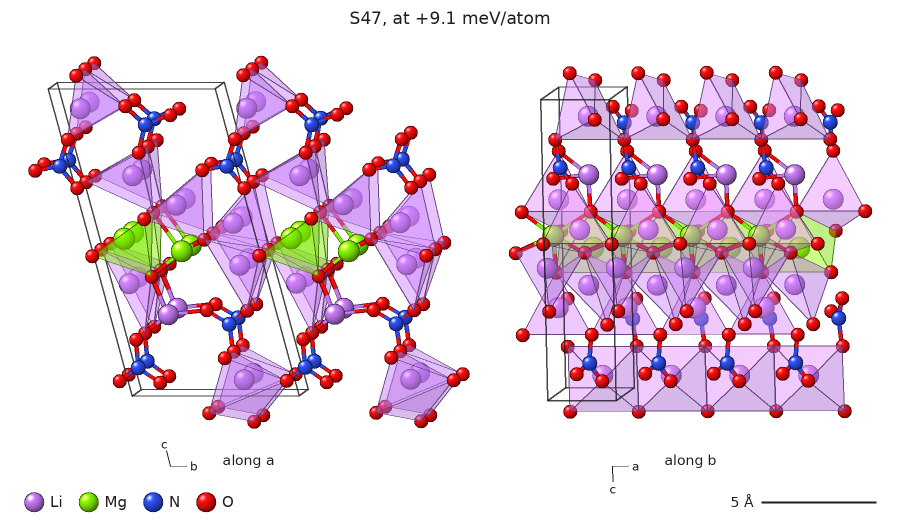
S47, at +9.1 meV/atom, seen along a (left) and along b (right), with its conventional cell outlined. Polyhedra are drawn round Li and Mg where four to nine neighbours enclose it.

S51, with 30 atoms in the cell that was calculated:
P1; a 3.005, b 7.435, c 13.511, α 78.6, β 87.9, γ 88.4
Li 0.196 0.153 0.563
Li 0.214 0.846 0.370
Li 0.698 0.126 0.438
Li 0.885 0.791 0.945
Li 0.147 0.648 0.724
Li 0.737 0.631 0.272
Li 0.678 0.434 0.628
Li 0.917 0.254 0.059
Mg 0.206 0.493 0.467
Mg 0.686 0.787 0.531
N 0.430 0.298 0.234
N 0.713 0.421 0.888
N 0.221 0.849 0.109
N 0.434 0.963 0.761
O 0.395 0.312 0.140
O 0.191 0.968 0.482
O 0.894 0.517 0.941
O 0.703 0.311 0.516
O 0.664 0.483 0.796
O 0.024 0.987 0.063
O 0.628 0.864 0.706
O 0.618 0.164 0.284
O 0.363 0.730 0.060
O 0.718 0.677 0.399
O 0.397 0.899 0.855
O 0.177 0.602 0.597
O 0.278 0.114 0.725
O 0.277 0.426 0.275
O 0.592 0.265 0.927
O 0.271 0.822 0.202
Li has 3 to 5 O at 1.80–2.26 Å (uncounted ones from 2.17); Mg has 5 O at 2.02–2.14 Å; N has 3 O at 1.22–1.26 Å.
Volume 9.85 Å³/atom. Energy +9.3 meV/atom.
By those neighbours, the Li polyhedra share corners and edges with one another and form chains; the Mg polyhedra share edges with one another and form chains; no two N share an anion. All the bonds between cations and anions together form a three-dimensional network.

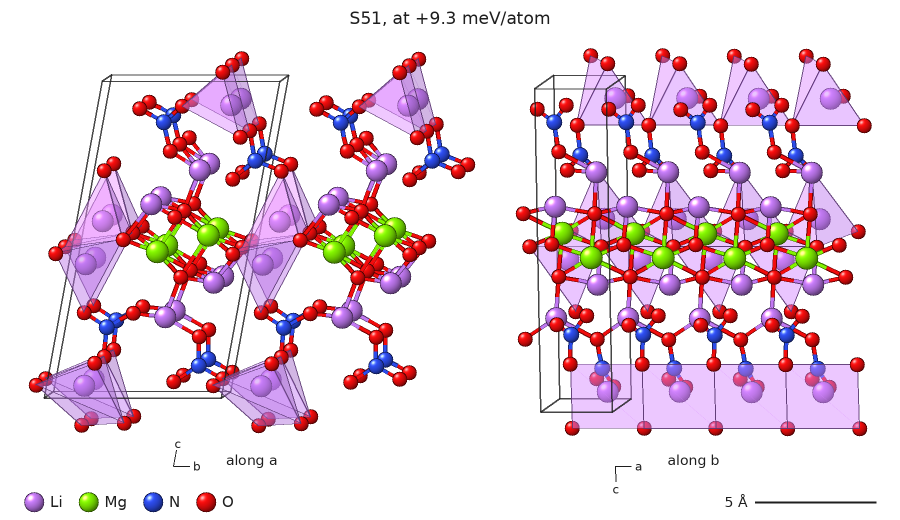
S51, at +9.3 meV/atom, seen along a (left) and along b (right), with its conventional cell outlined. Polyhedra are drawn round Li where four to nine neighbours enclose it.

S57, with 30 atoms in the cell that was calculated:
P1; a 3.002, b 7.248, c 14.068, α 75.8, β 89.8, γ 89.6
Li 0.948 0.685 0.435
Li 0.958 0.219 0.634
Li 0.444 0.572 0.564
Li 0.573 0.758 0.055
Li 0.959 0.362 0.282
Li 0.457 0.898 0.717
Li 0.461 0.038 0.364
Li 0.887 0.347 0.941
Mg 0.951 0.959 0.521
Mg 0.449 0.299 0.477
N 0.352 0.483 0.767
N 0.472 0.340 0.106
N 0.938 0.953 0.886
N 0.977 0.776 0.233
O 0.382 0.487 0.856
O 0.945 0.440 0.525
O 0.657 0.482 0.051
O 0.450 0.817 0.473
O 0.457 0.326 0.197
O 0.769 0.085 0.915
O 0.018 0.627 0.301
O 0.217 0.341 0.745
O 0.079 0.808 0.946
O 0.453 0.067 0.597
O 0.061 0.768 0.146
O 0.952 0.190 0.401
O 0.855 0.926 0.251
O 0.462 0.629 0.702
O 0.315 0.217 0.070
O 0.956 0.958 0.796
Li has 4 or 5 O at 1.83–2.28 Å; Mg has 5 O at 2.02–2.11 Å; N has 3 O at 1.22–1.26 Å.
Volume 9.89 Å³/atom. Energy +9.7 meV/atom.
By those neighbours, the Li polyhedra share corners and edges with one another and form chains and sheets; the Mg polyhedra share edges with one another and form chains; no two N share an anion. All the bonds between cations and anions together form a three-dimensional network.

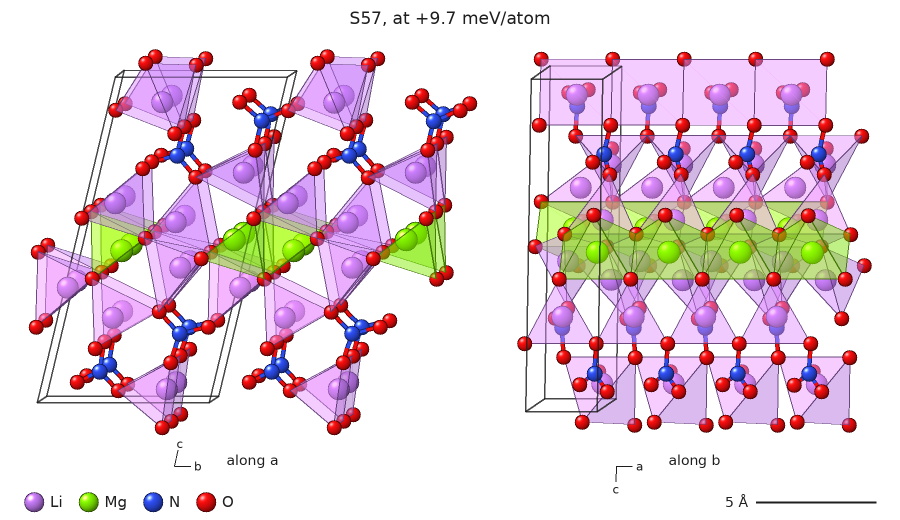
S57, at +9.7 meV/atom, seen along a (left) and along b (right), with its conventional cell outlined. Polyhedra are drawn round Li and Mg.

S222, with 30 atoms in the cell that was calculated:
P1; a 3.288, b 7.279, c 13.893, α 90.6, β 95.2, γ 90.5
Li 0.975 0.575 0.412
Li 0.063 0.083 0.605
Li 0.043 0.565 0.588
Li 0.755 0.252 0.929
Li 0.991 0.257 0.259
Li 0.039 0.773 0.759
Li 0.986 0.062 0.429
Li 0.399 0.918 0.090
Mg 0.535 0.823 0.563
Mg 0.495 0.321 0.455
N 0.552 0.860 0.924
N 0.284 0.318 0.099
N 0.996 0.354 0.755
N 0.937 0.833 0.251
O 0.725 0.993 0.971
O 0.520 0.074 0.513
O 0.918 0.842 0.160
O 0.063 0.819 0.634
O 0.108 0.436 0.143
O 0.367 0.745 0.968
O 0.284 0.321 0.009
O 0.565 0.850 0.834
O 0.024 0.218 0.808
O 0.509 0.577 0.502
O 0.461 0.188 0.146
O 0.967 0.314 0.384
O 0.794 0.700 0.290
O 0.096 0.339 0.670
O 0.101 0.964 0.300
O 0.870 0.502 0.785
Li has 2 to 5 O at 1.79–2.14 Å (uncounted ones from 2.24); Mg has 4 O at 1.91–1.98 Å; N has 3 O at 1.22–1.27 Å.
Volume 11.04 Å³/atom. Energy +21.2 meV/atom.
By those neighbours, the Li polyhedra share corners and edges with one another and form chains and sheets; the Mg polyhedra share corners with one another and form sheets; no two N share an anion. All the bonds between cations and anions together form a three-dimensional network.

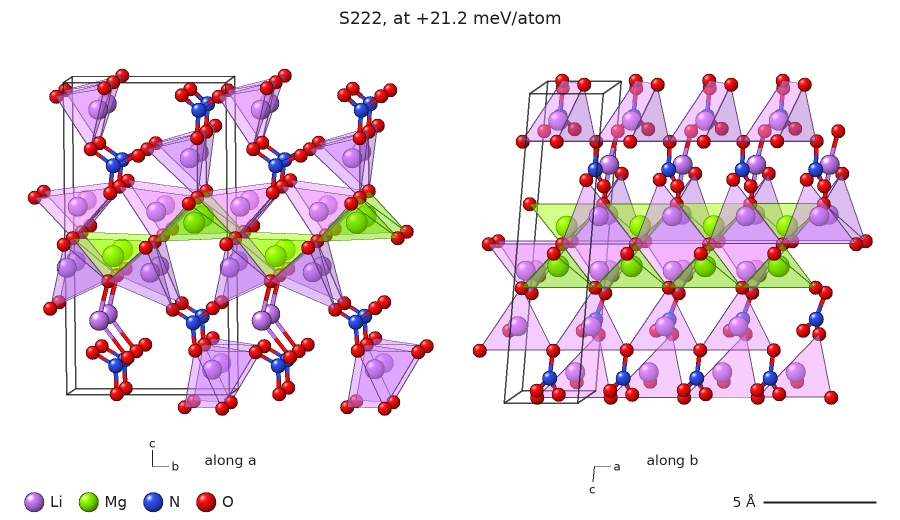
S222, at +21.2 meV/atom, seen along a (left) and along b (right), with its conventional cell outlined. Polyhedra are drawn round Li and Mg where four to nine neighbours enclose it.

S229, with 30 atoms in the cell that was calculated:
P1; a 3.303, b 7.316, c 13.758, α 90.5, β 90.9, γ 90.2
Li 0.222 0.620 0.124
Li 0.755 0.776 0.437
Li 0.725 0.599 0.784
Li 0.774 0.791 0.614
Li 0.850 0.074 0.281
Li 0.768 0.294 0.450
Li 0.458 0.108 0.942
Li 0.783 0.282 0.627
Mg 0.272 0.535 0.586
Mg 0.270 0.035 0.478
N 0.309 0.480 0.927
N 0.394 0.991 0.120
N 0.903 0.014 0.786
N 0.816 0.491 0.276
O 0.184 0.466 0.011
O 0.231 0.619 0.877
O 0.262 0.863 0.068
O 0.268 0.783 0.528
O 0.747 0.608 0.211
O 0.777 0.539 0.656
O 0.354 0.987 0.211
O 0.715 0.882 0.749
O 0.765 0.036 0.408
O 0.951 0.020 0.877
O 0.994 0.348 0.255
O 0.275 0.284 0.534
O 0.568 0.122 0.083
O 0.040 0.136 0.734
O 0.706 0.523 0.361
O 0.515 0.356 0.889
Li has 4 O at 1.79–2.13 Å; Mg has 4 O at 1.91–1.99 Å; N has 3 O at 1.23–1.27 Å.
Volume 11.08 Å³/atom. Energy +21.6 meV/atom.
By those neighbours, the Li polyhedra share corners and edges with one another and form chains and sheets; the Mg polyhedra share corners with one another and form sheets; no two N share an anion. All the bonds between cations and anions together form a three-dimensional network.

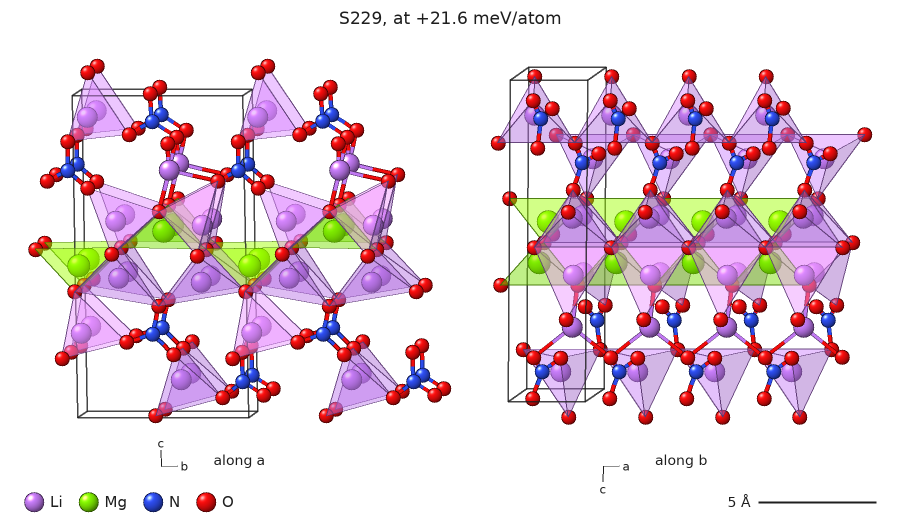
S229, at +21.6 meV/atom, seen along a (left) and along b (right), with its conventional cell outlined. Polyhedra are drawn round Li and Mg where four to nine neighbours enclose it.

The lowest state's formation energy from the elements is -1.435 eV per atom. It lies at +55.9 meV/atom against the lowest mixture of the competing phases that were tried. At 0 K in this potential, Li4MgN2O8 is unstable against decomposition into Li2O, MgO and LiNO3. In this potential, at 100, 200, 300, 450 and 600 K Li4MgN2O8 is unstable, and would split into Li2O, LiNO3 and MgO; at 750 and 900 K it is unstable, and would split into Li2O, MgO, N2 gas and O2 gas.
